# Field gradients at the nuclei: Y3Ga5B8O24, polymorph F1

The nominal charges in Y3Ga5B8O24 are Y +3, Ga +3, B +3 and O -2.

A nucleus with a spin above 1/2 isn't spherical, so its energy depends on its direction in the gradient of the electric field at its site. That gradient is a traceless tensor, zero at a cubic site, and comes mostly from the atom's own p and d electrons close to the nucleus. It is therefore a sensitive mark of how a site is bonded. Its principal values are ordered so that |Vxx| ≤ |Vyy| ≤ |Vzz|, and it is described by Vzz and the asymmetry η = |Vxx − Vyy|/|Vzz|. The sign of Vzz means little where η is near 1.

VASP finds the tensor from the all-electron density that the PAW method rebuilds inside each atom. The structures are held as they were relaxed in r²SCAN+rVV10, and the dispersion term, which hardly touches the density, is left out here. Each run is made in r²SCAN and again in LAK, a meta-GGA of another design, and the difference is the error bar. Each functional has its own zero of total energy, so the two energies can't be compared. The bar shows how far a value hangs on the functional, and leaves out the error of the structure, vibrations and spin–orbit coupling. Like atoms' values are averaged. A gradient under 0.005×10²¹ V/m² is within the numerical noise, and gets no η or coupling.

The coupling C_Q = eQVzz/h sets the levels of H = h C_Q [3Iz² − I(I + 1) + η(Ix² − Iy²)]/(4I(2I − 1)), whose transitions in no magnetic field are the lines of quadrupole resonance. Nuclear constants, which are inputs: ¹¹B, spin 3/2, Q = 40.59 mb; ¹⁷O, spin 5/2, Q = -25.6 mb; ⁶⁹Ga, spin 3/2, Q = 171 mb. The usual NMR nuclei of Y have no quadrupole moment, so their gradients split no NMR line.

Ordering of polymorph F1: F1-1, P-1, 40 atoms, standing for orderings with 100% of the polymorph's weight at 300 K.

For reference, GaBO3 and YBO3 are relaxed in the same way and put through the same calculation. They made up the lowest mixture of competing phases at 0 K in the learned potential of the structure search. DFT may favour another mixture, so a sample that split could hold other phases, with other spectra.

## Y3Ga5B8O24, polymorph F1, ordering F1-1

Within 0.02 Å its space group is P-1, and its cell of 40 atoms has these vectors in Å, which fix x, y and z: a₁ = (4.6968, -0.0005, -0.0003); a₂ = (0.0397, 8.1634, -0.0010); a₃ = (0.0333, 2.7890, 10.1081). Each atom's number in VASP's tables for this cell (a supercell has its own), its site and its fractional coordinates are:

```
  1 B1    0.99568 0.38222 0.35224
  2 B2    0.99380 0.87029 0.86704
  3 B2    0.00620 0.12971 0.13296
  4 B1    0.00432 0.61778 0.64776
  5 B3    0.50472 0.88210 0.35607
  6 B4    0.50455 0.38274 0.87550
  7 B4    0.49545 0.61726 0.12450
  8 B3    0.49528 0.11790 0.64393
  9 O1    0.11935 0.53045 0.36097
 10 O2    0.11807 0.02343 0.86641
 11 O3    0.70323 0.37056 0.35361
 12 O4    0.70356 0.86520 0.86340
 13 O5    0.16188 0.24253 0.35844
 14 O6    0.65546 0.24310 0.86342
 15 O4    0.29644 0.13480 0.13660
 16 O3    0.29677 0.62944 0.64639
 17 O7    0.84371 0.27537 0.11807
 18 O8    0.32456 0.25701 0.63979
 19 O2    0.88193 0.97657 0.13359
 20 O1    0.88064 0.46955 0.63903
 21 O9    0.62428 0.03438 0.35928
 22 O10   0.65101 0.52663 0.88114
 23 O11   0.21595 0.85931 0.36564
 24 O12   0.20936 0.37241 0.88341
 25 O8    0.67544 0.74299 0.36021
 26 O7    0.15629 0.72463 0.88193
 27 O12   0.79064 0.62759 0.11659
 28 O11   0.78405 0.14069 0.63436
 29 O6    0.34454 0.75690 0.13658
 30 O5    0.83812 0.75747 0.64156
 31 O10   0.34899 0.47337 0.11886
 32 O9    0.37572 0.96562 0.64072
 33 Ga1   0.49896 0.25707 0.24079
 34 Ga2   0.99605 0.25022 0.75560
 35 Ga2   0.00395 0.74978 0.24440
 36 Ga1   0.50104 0.74293 0.75921
 37 Ga3   0.00000 0.50000 0.00000
 38 Y1    0.50000 0.00000 0.00000
 39 Y2    0.50000 0.50000 0.50000
 40 Y3    0.00000 0.00000 0.50000
```

| Site | Atoms in the cell | Neighbours (within 1.2 times either atom's nearest, as they are or scaled by covalent radii, with no atom but hydrogen between; a cation among anions lists only those) |
| --- | --- | --- |
| B1 | 2 | 3 O at 1.37–1.38 Å |
| B2 | 2 | 3 O at 1.36–1.38 Å |
| B3 | 2 | 3 O at 1.37–1.38 Å |
| B4 | 2 | 3 O at 1.37–1.39 Å |
| O1 | 2 | 1 B at 1.37 Å; 1 Ga at 1.96 Å; 1 Y at 2.28 Å |
| O2 | 2 | 1 B at 1.38 Å; 1 Ga at 1.99 Å; 1 Y at 2.26 Å |
| O3 | 2 | 1 B at 1.38 Å; 1 Ga at 1.94 Å; 1 Y at 2.29 Å |
| O4 | 2 | 1 B at 1.36 Å; 1 Ga at 1.92 Å; 1 Y at 2.24 Å |
| O5 | 2 | 1 B at 1.37 Å; 1 Ga at 1.99 Å; 1 Y at 2.27 Å |
| O6 | 2 | 1 B at 1.37 Å; 1 Ga at 1.95 Å; 1 Y at 2.24 Å |
| O7 | 2 | 1 B at 1.38 Å; 2 Ga at 2.05–2.06 Å |
| O8 | 2 | 1 B at 1.38 Å; 1 Ga at 1.95 Å; 1 Y at 2.29 Å |
| O9 | 2 | 1 B at 1.38 Å; 1 Ga at 2.00 Å; 1 Y at 2.27 Å |
| O10 | 2 | 1 B at 1.38 Å; 2 Ga at 2.01–2.04 Å |
| O11 | 2 | 1 B at 1.37 Å; 1 Ga at 2.01 Å; 1 Y at 2.27 Å |
| O12 | 2 | 1 B at 1.39 Å; 2 Ga at 2.05–2.13 Å |
| Ga1 | 2 | 6 O at 1.92–2.05 Å |
| Ga2 | 2 | 6 O at 1.95–2.13 Å |
| Ga3 | 1 | 6 O at 2.04–2.06 Å |
| Y1 | 1 | 6 O at 2.24–2.26 Å |
| Y2 | 1 | 6 O at 2.28–2.29 Å |
| Y3 | 1 | 6 O at 2.27–2.27 Å |

The main run is in r²SCAN, on a 5×3×3 mesh of k-points. Its settings, its last cycles and its gradients are:

```
ENCUT = 600
LASPH = True
EDIFF = 8e-06
ISMEAR = 0
SIGMA = 0.03
METAGGA = R2SCAN
LEFG = True

       N       E                     dE             d eps       ncg     rms          rms(c)
DAV:  23    -0.429448832399E+03    0.15888E-03   -0.11261E-05  7456   0.213E-02    0.599E-02
DAV:  24    -0.429448717587E+03    0.11481E-03   -0.68905E-06  6880   0.189E-02    0.164E-02
DAV:  25    -0.429448715990E+03    0.15969E-05   -0.55853E-06  6792   0.136E-02
   1 F= -.42944872E+03 E0= -.42944872E+03  d E =-.291857E-11

Electric field gradients (V/A^2)
---------------------------------------------------------------------
 ion       V_xx      V_yy      V_zz      V_xy      V_xz      V_yz
---------------------------------------------------------------------
   1     -14.476   -15.535    30.011     0.471    -1.489    -0.542
   2     -14.340   -14.413    28.754     0.132    -3.048     3.305
   3     -14.340   -14.413    28.754     0.132    -3.048     3.305
   4     -14.476   -15.535    30.011     0.471    -1.489    -0.542
   5     -15.345   -14.714    30.058    -0.527     1.495     0.248
   6     -14.938   -13.948    28.886    -0.553     2.997    -4.056
   7     -14.938   -13.948    28.886    -0.553     2.997    -4.056
   8     -15.345   -14.714    30.058    -0.527     1.495     0.248
   9     -46.823    41.832     4.991    33.574    21.767   -25.271
  10     -49.961    59.358    -9.397    28.216    12.997   -25.863
  11      51.039   -52.619     1.580    22.451    16.473    34.971
  12      55.555   -48.232    -7.324    21.206    16.296    37.580
  13      -5.503     2.600     2.903   -54.728   -31.236    -7.142
  14       0.234     8.184    -8.418   -56.111   -39.269     2.555
  15      55.555   -48.232    -7.324    21.206    16.296    37.580
  16      51.039   -52.619     1.580    22.451    16.473    34.971
  17     -19.561    26.392    -6.831   -41.178   -47.884   -39.122
  18     -11.144     4.593     6.551   -58.602   -36.091    -1.121
  19     -49.961    59.358    -9.397    28.216    12.997   -25.863
  20     -46.823    41.832     4.991    33.574    21.767   -25.271
  21     -50.428    47.118     3.310    34.728    17.629   -27.517
  22     -10.015    18.100    -8.085    44.481    64.459   -32.349
  23      47.174   -53.792     6.618    25.881    10.152    26.320
  24      51.197   -38.569   -12.628     0.668    -8.383    54.551
  25     -11.144     4.593     6.551   -58.602   -36.091    -1.121
  26     -19.561    26.392    -6.831   -41.178   -47.884   -39.122
  27      51.197   -38.569   -12.628     0.668    -8.383    54.551
  28      47.174   -53.792     6.618    25.881    10.152    26.320
  29       0.234     8.184    -8.418   -56.111   -39.269     2.555
  30      -5.503     2.600     2.903   -54.728   -31.236    -7.142
  31     -10.015    18.100    -8.085    44.481    64.459   -32.349
  32     -50.428    47.118     3.310    34.728    17.629   -27.517
  33       8.700    -1.494    -7.206   -21.524   -20.991   -17.137
  34      -3.829     7.878    -4.049    23.468    28.469    17.617
  35      -3.829     7.878    -4.049    23.468    28.469    17.617
  36       8.700    -1.494    -7.206   -21.524   -20.991   -17.137
  37       0.262     8.325    -8.587     4.550    -1.119    -3.390
  38      42.430    19.685   -62.115    -7.384     0.810    -5.457
  39      34.900    42.730   -77.630   -14.061    -0.930    -4.042
  40      38.526    31.606   -70.132     7.139    -3.349     2.275
```

For an error bar it is repeated in LAK, on a 5×3×3 mesh of k-points. Its settings, its last cycles and its gradients are:

```
ENCUT = 600
LASPH = True
EDIFF = 8e-06
ISMEAR = 0
SIGMA = 0.03
METAGGA = LAK
LEFG = True

       N       E                     dE             d eps       ncg     rms          rms(c)
DAV:  15    -0.163327579315E+03    0.29733E-04   -0.11282E-06  6688   0.625E-03    0.901E-03
DAV:  16    -0.163327569579E+03    0.97363E-05   -0.81174E-07  6368   0.547E-03    0.716E-03
DAV:  17    -0.163327568716E+03    0.86310E-06   -0.62890E-07  6040   0.442E-03
   1 F= -.16332757E+03 E0= -.16332757E+03  d E =-.290415E-16

Electric field gradients (V/A^2)
---------------------------------------------------------------------
 ion       V_xx      V_yy      V_zz      V_xy      V_xz      V_yz
---------------------------------------------------------------------
   1     -14.747   -15.805    30.552     0.465    -1.510    -0.553
   2     -14.601   -14.705    29.306     0.139    -3.103     3.352
   3     -14.601   -14.705    29.306     0.139    -3.103     3.352
   4     -14.747   -15.805    30.552     0.465    -1.510    -0.553
   5     -15.611   -14.983    30.594    -0.523     1.520     0.250
   6     -15.242   -14.231    29.473    -0.567     3.060    -4.116
   7     -15.242   -14.231    29.473    -0.567     3.060    -4.116
   8     -15.611   -14.983    30.594    -0.523     1.520     0.250
   9     -46.522    42.822     3.699    34.732    20.835   -23.406
  10     -49.683    60.149   -10.466    29.594    12.371   -24.491
  11      52.866   -53.094     0.227    22.027    15.407    33.169
  12      57.415   -48.877    -8.538    20.494    15.551    35.896
  13      -5.812     4.267     1.545   -55.683   -29.219    -7.158
  14      -0.575    10.158    -9.583   -56.787   -37.644     2.787
  15      57.415   -48.877    -8.538    20.494    15.551    35.896
  16      52.866   -53.094     0.227    22.027    15.407    33.169
  17     -19.318    27.575    -8.257   -42.557   -45.635   -38.291
  18     -11.310     6.133     5.177   -59.361   -34.000    -1.223
  19     -49.683    60.149   -10.466    29.594    12.371   -24.491
  20     -46.522    42.822     3.699    34.732    20.835   -23.406
  21     -50.056    48.180     1.877    35.823    16.756   -25.763
  22     -10.193    19.824    -9.631    45.639    62.293   -30.866
  23      49.050   -54.187     5.136    25.707     9.019    24.710
  24      53.381   -39.351   -14.029     1.085    -8.534    52.454
  25     -11.310     6.133     5.177   -59.361   -34.000    -1.223
  26     -19.318    27.575    -8.257   -42.557   -45.635   -38.291
  27      53.381   -39.351   -14.029     1.085    -8.534    52.454
  28      49.050   -54.187     5.136    25.707     9.019    24.710
  29      -0.575    10.158    -9.583   -56.787   -37.644     2.787
  30      -5.812     4.267     1.545   -55.683   -29.219    -7.158
  31     -10.193    19.824    -9.631    45.639    62.293   -30.866
  32     -50.056    48.180     1.877    35.823    16.756   -25.763
  33       8.812    -1.519    -7.293   -21.849   -21.356   -17.405
  34      -3.892     8.008    -4.115    23.857    28.942    17.934
  35      -3.892     8.008    -4.115    23.857    28.942    17.934
  36       8.812    -1.519    -7.293   -21.849   -21.356   -17.405
  37       0.263     8.361    -8.624     4.591    -1.120    -3.506
  38      46.027    20.385   -66.413    -8.748     0.144    -5.954
  39      42.390    51.660   -94.050   -17.514    -0.724    -4.950
  40      45.583    36.413   -81.997     9.176    -3.858     2.679
```

At Ga2, atom 34 of the table, the tensor's principal values are -13.47, -33.04 and 46.51 V/Å². As 1 V/Å² is 10²⁰ V/m², Vzz = 4.651×10²¹ V/m², and η = |-1.347 − (-3.304)|/4.651 = 0.42. Its coupling is C_Q = eQVzz/h = 0.02418 × (171) × (4.651) = 19.231 MHz.

| Site | Atoms | Vzz (10²¹ V/m²) | η |
| --- | --- | --- | --- |
| B1 | 2 | +3.007 ± 0.054 | 0.05 ± <0.01 |
| B2 | 2 | +2.922 ± 0.056 | 0.03 ± <0.01 |
| B3 | 2 | +3.011 ± 0.054 | 0.04 ± <0.01 |
| B4 | 2 | +2.947 ± 0.060 | 0.03 ± <0.01 |
| O1 | 2 | -6.951 ± 0.054 | 0.70 ± 0.02 |
| O2 | 2 | +7.237 ± 0.055 | 0.76 ± 0.02 |
| O3 | 2 | -7.120 ± 0.073 | 0.84 ± 0.02 |
| O4 | 2 | -7.138 ± 0.070 | 0.90 ± 0.03 |
| O5 | 2 | -6.759 ± 0.050 | 0.74 ± 0.03 |
| O6 | 2 | +7.153 ± 0.019 | 0.85 ± 0.02 |
| O7 | 2 | -8.934 ± 0.125 | 0.22 ± 0.05 |
| O8 | 2 | -7.275 ± 0.063 | 0.81 ± 0.01 |
| O9 | 2 | -7.052 ± 0.050 | 0.87 ± 0.02 |
| O10 | 2 | -9.890 ± 0.154 | 0.19 ± 0.01 |
| O11 | 2 | -6.752 ± 0.043 | 0.74 ± 0.02 |
| O12 | 2 | -8.192 ± 0.099 | 0.30 ± 0.06 |
| Ga1 | 2 | -4.013 ± 0.064 | 0.37 ± <0.01 |
| Ga2 | 2 | +4.651 ± 0.079 | 0.42 ± <0.01 |
| Ga3 | 1 | +1.102 ± 0.010 | 0.68 ± <0.01 |
| Y1 | 1 | -6.248 ± 0.434 | 0.43 ± 0.03 |
| Y2 | 1 | -7.778 ± 1.645 | 0.37 ± 0.01 |
| Y3 | 1 | -7.030 ± 1.189 | 0.22 ± 0.02 |

| Site | Nucleus | C_Q (MHz) | Lines with no applied or hyperfine field (MHz) |
| --- | --- | --- | --- |
| B1 | ¹¹B | +2.95 ± 0.05 | 1.48 |
| B2 | ¹¹B | +2.87 ± 0.05 | 1.43 |
| B3 | ¹¹B | +2.96 ± 0.05 | 1.48 |
| B4 | ¹¹B | +2.89 ± 0.06 | 1.45 |
| O1 | ¹⁷O | +4.30 ± 0.03 | 0.93, 1.20 |
| O2 | ¹⁷O | -4.48 ± 0.03 | 1.01, 1.23 |
| O3 | ¹⁷O | +4.41 ± 0.04 | 1.04, 1.20 |
| O4 | ¹⁷O | +4.42 ± 0.04 | 1.10, 1.19 |
| O5 | ¹⁷O | +4.18 ± 0.03 | 0.92, 1.16 |
| O6 | ¹⁷O | -4.43 ± 0.01 | 1.06, 1.20 |
| O7 | ¹⁷O | +5.53 ± 0.08 | 0.87, 1.64 |
| O8 | ¹⁷O | +4.50 ± 0.04 | 1.04, 1.23 |
| O9 | ¹⁷O | +4.37 ± 0.03 | 1.05, 1.18 |
| O10 | ¹⁷O | +6.12 ± 0.10 | 0.95, 1.82 |
| O11 | ¹⁷O | +4.18 ± 0.03 | 0.93, 1.15 |
| O12 | ¹⁷O | +5.07 ± 0.06 | 0.83, 1.50 |
| Ga1 | ⁶⁹Ga | -16.59 ± 0.27 | 8.48 |
| Ga2 | ⁶⁹Ga | +19.23 ± 0.33 | 9.90 |
| Ga3 | ⁶⁹Ga | +4.55 ± 0.04 | 2.45 |

## GaBO3, a competing phase

Within 0.02 Å its space group is R-3c, and its cell of 10 atoms has these vectors in Å, which fix x, y and z: a₁ = (-2.2849, 3.9575, 0.0000); a₂ = (2.2849, 3.9575, 0.0000); a₃ = (-2.2849, -1.3192, -4.7196). Each atom's number in VASP's tables for this cell (a supercell has its own), its site and its fractional coordinates are:

```
  1 B1    0.75000 0.50000 0.75000
  2 B1    0.25000 0.50000 0.25000
  3 O1    0.44909 0.50000 0.75000
  4 O1    0.05090 0.19910 0.75000
  5 O1    0.75000 0.80091 0.75000
  6 O1    0.94909 0.80091 0.25000
  7 O1    0.25000 0.19910 0.25000
  8 O1    0.55090 0.50000 0.25000
  9 Ga1   0.50000 0.00000 0.50000
 10 Ga1   0.00000 0.00000 0.00000
```

| Site | Atoms in the cell | Neighbours (within 1.2 times either atom's nearest, as they are or scaled by covalent radii, with no atom but hydrogen between; a cation among anions lists only those) |
| --- | --- | --- |
| B1 | 2 | 3 O at 1.38 Å |
| O1 | 6 | 1 B at 1.38 Å; 2 Ga at 1.99 Å |
| Ga1 | 2 | 6 O at 1.99 Å |

The main run is in r²SCAN, on a 6×7×5 mesh of k-points. Its settings, its last cycles and its gradients are:

```
ENCUT = 600
LASPH = True
EDIFF = 2e-06
ISMEAR = 0
SIGMA = 0.03
METAGGA = R2SCAN
LEFG = True

       N       E                     dE             d eps       ncg     rms          rms(c)
DAV:  10    -0.970358068392E+02    0.21672E-04   -0.49187E-07  8048   0.927E-03    0.656E-04
DAV:  11    -0.970358090241E+02   -0.21849E-05   -0.27741E-07  7436   0.679E-03    0.115E-03
DAV:  12    -0.970358076505E+02    0.13736E-05   -0.15117E-07  8037   0.521E-03
   1 F= -.97035808E+02 E0= -.97035808E+02  d E =-.169199E-28

Electric field gradients (V/A^2)
---------------------------------------------------------------------
 ion       V_xx      V_yy      V_zz      V_xy      V_xz      V_yz
---------------------------------------------------------------------
   1     -15.163   -15.162    30.326     0.002    -0.004     0.001
   2     -15.163   -15.162    30.326     0.002    -0.004     0.001
   3     -20.170    29.125    -8.954   -42.665   -56.396   -32.560
   4      53.745   -44.789    -8.956     0.005     0.008    65.147
   5     -20.172    29.124    -8.951    42.675    56.427   -32.562
   6      53.745   -44.789    -8.956     0.005     0.008    65.147
   7     -20.172    29.124    -8.951    42.675    56.427   -32.562
   8     -20.170    29.125    -8.954   -42.665   -56.396   -32.560
   9       6.470     6.475   -12.945     0.003     0.010     0.007
  10       6.471     6.474   -12.945     0.003     0.010     0.008
```

For an error bar it is repeated in LAK, on a 6×7×5 mesh of k-points. Its settings, its last cycles and its gradients are:

```
ENCUT = 600
LASPH = True
EDIFF = 2e-06
ISMEAR = 0
SIGMA = 0.03
METAGGA = LAK
LEFG = True

       N       E                     dE             d eps       ncg     rms          rms(c)
DAV:  14    -0.393534171201E+02    0.39510E-04   -0.39816E-07  7929   0.825E-03    0.862E-03
DAV:  15    -0.393534048847E+02    0.12235E-04   -0.26275E-07  7869   0.486E-03    0.402E-03
DAV:  16    -0.393534043545E+02    0.53019E-06   -0.17035E-07  7712   0.411E-03
   1 F= -.39353404E+02 E0= -.39353404E+02  d E =-.580825E-16

Electric field gradients (V/A^2)
---------------------------------------------------------------------
 ion       V_xx      V_yy      V_zz      V_xy      V_xz      V_yz
---------------------------------------------------------------------
   1     -15.507   -15.504    31.011     0.002    -0.003     0.001
   2     -15.507   -15.504    31.011     0.002    -0.003     0.001
   3     -20.073    30.723   -10.650   -43.969   -54.412   -31.415
   4      56.099   -45.447   -10.652     0.004     0.007    62.852
   5     -20.074    30.722   -10.648    43.977    54.438   -31.416
   6      56.099   -45.447   -10.652     0.004     0.007    62.852
   7     -20.074    30.722   -10.648    43.977    54.438   -31.416
   8     -20.073    30.723   -10.650   -43.969   -54.412   -31.415
   9       6.553     6.558   -13.111     0.004     0.010     0.007
  10       6.554     6.557   -13.111     0.004     0.010     0.008
```

At Ga1, atom 9 of the table, the tensor's principal values are 6.47, 6.48 and -12.95 V/Å². As 1 V/Å² is 10²⁰ V/m², Vzz = -1.295×10²¹ V/m², and η = |0.647 − (0.648)|/1.295 = 0.00. Its coupling is C_Q = eQVzz/h = 0.02418 × (171) × (-1.295) = -5.352 MHz.

| Site | Atoms | Vzz (10²¹ V/m²) | η |
| --- | --- | --- | --- |
| B1 | 2 | +3.033 ± 0.068 | 0.00 ± <0.01 |
| O1 | 6 | -9.443 ± 0.117 | 0.14 ± 0.06 |
| Ga1 | 2 | -1.295 ± 0.017 | 0.00 ± <0.01 |

| Site | Nucleus | C_Q (MHz) | Lines with no applied or hyperfine field (MHz) |
| --- | --- | --- | --- |
| B1 | ¹¹B | +2.98 ± 0.07 | 1.49 |
| O1 | ¹⁷O | +5.85 ± 0.07 | 0.89, 1.75 |
| Ga1 | ⁶⁹Ga | -5.35 ± 0.07 | 2.68 |

## YBO3, a competing phase

Within 0.02 Å its space group is C2/c, and its cell of 30 atoms has these vectors in Å, which fix x, y and z: a₁ = (5.6488, -3.2672, 0.0008); a₂ = (5.6488, 3.2672, 0.0008); a₃ = (-3.7003, 0.0000, 8.8058). Each atom's number in VASP's tables for this cell (a supercell has its own), its site and its fractional coordinates are:

```
  1 B1    0.84241 0.91774 0.75328
  2 B1    0.08226 0.15759 0.74672
  3 B1    0.15759 0.08226 0.24672
  4 B1    0.91774 0.84241 0.25328
  5 B2    0.32409 0.67590 0.75000
  6 B2    0.67590 0.32410 0.25000
  7 O1    0.78254 0.96609 0.89740
  8 O1    0.03391 0.21745 0.60260
  9 O1    0.21745 0.03391 0.10260
 10 O1    0.96609 0.78254 0.39740
 11 O2    0.68457 0.87032 0.61223
 12 O2    0.12967 0.31543 0.88777
 13 O2    0.31543 0.12967 0.38777
 14 O2    0.87032 0.68457 0.11223
 15 O3    0.38569 0.51791 0.60846
 16 O3    0.48209 0.61431 0.89154
 17 O3    0.61431 0.48209 0.39154
 18 O3    0.51791 0.38569 0.10846
 19 O4    0.29946 0.91683 0.74809
 20 O4    0.08317 0.70054 0.75191
 21 O4    0.70054 0.08317 0.25191
 22 O4    0.91683 0.29946 0.24809
 23 O5    0.86562 0.13438 0.75000
 24 O5    0.13438 0.86562 0.25000
 25 Y1    0.50000 0.00000 0.00000
 26 Y1    0.00000 0.50000 0.50000
 27 Y2    0.65853 0.17043 0.50069
 28 Y2    0.82957 0.34147 0.99931
 29 Y2    0.34147 0.82957 0.49931
 30 Y2    0.17043 0.65853 0.00069
```

| Site | Atoms in the cell | Neighbours (within 1.2 times either atom's nearest, as they are or scaled by covalent radii, with no atom but hydrogen between; a cation among anions lists only those) |
| --- | --- | --- |
| B1 | 4 | 4 O at 1.44–1.51 Å |
| B2 | 2 | 4 O at 1.44–1.50 Å |
| O1 | 4 | 1 B at 1.45 Å; 3 Y at 2.25–2.45 Å |
| O2 | 4 | 1 B at 1.44 Å; 3 Y at 2.24–2.45 Å |
| O3 | 4 | 1 B at 1.44 Å; 3 Y at 2.24–2.44 Å |
| O4 | 4 | 2 B at 1.50 Å; 2 Y at 2.33–2.35 Å |
| O5 | 2 | 2 B at 1.51 Å; 2 Y at 2.34 Å |
| Y1 | 2 | 8 O at 2.25–2.45 Å |
| Y2 | 4 | 8 O at 2.24–2.45 Å |

The main run is in r²SCAN, on a 4×4×3 mesh of k-points. Its settings, its last cycles and its gradients are:

```
ENCUT = 600
LASPH = True
EDIFF = 6e-06
ISMEAR = 0
SIGMA = 0.03
METAGGA = R2SCAN
LEFG = True

       N       E                     dE             d eps       ncg     rms          rms(c)
DAV:   7    -0.375648520974E+03    0.80409E-04   -0.21913E-04  6280   0.872E-02    0.790E-02
DAV:   8    -0.375648509070E+03    0.11904E-04   -0.12108E-04  6264   0.599E-02    0.268E-02
DAV:   9    -0.375648511279E+03   -0.22090E-05   -0.14365E-05  3728   0.157E-02
   1 F= -.37564851E+03 E0= -.37564851E+03  d E =-.127734E-32

Electric field gradients (V/A^2)
---------------------------------------------------------------------
 ion       V_xx      V_yy      V_zz      V_xy      V_xz      V_yz
---------------------------------------------------------------------
   1       2.317     5.928    -8.245     3.417    -0.343     0.129
   2       2.317     5.928    -8.245    -3.417    -0.343    -0.129
   3       2.317     5.928    -8.245     3.417    -0.343     0.129
   4       2.317     5.928    -8.245    -3.417    -0.343    -0.129
   5       8.295     0.054    -8.349     0.000    -0.310     0.000
   6       8.295     0.054    -8.349    -0.000    -0.310    -0.000
   7     -20.046   -23.619    43.665    -2.315   -25.720    14.826
   8     -20.046   -23.619    43.665     2.315   -25.720   -14.826
   9     -20.046   -23.619    43.665    -2.315   -25.720    14.826
  10     -20.046   -23.619    43.665     2.315   -25.720   -14.826
  11     -18.055   -19.390    37.446    -2.951    28.323   -15.886
  12     -18.055   -19.390    37.446     2.951    28.323    15.886
  13     -18.055   -19.390    37.446    -2.951    28.323   -15.886
  14     -18.055   -19.390    37.446     2.951    28.323    15.886
  15     -20.719   -14.633    35.352     0.670     1.594    32.426
  16     -20.719   -14.633    35.352    -0.670     1.594   -32.426
  17     -20.719   -14.633    35.352     0.670     1.594    32.426
  18     -20.719   -14.633    35.352    -0.670     1.594   -32.426
  19       0.034    50.752   -50.787    44.051    -1.125    -1.454
  20       0.034    50.752   -50.787   -44.051    -1.125     1.454
  21       0.034    50.752   -50.787    44.051    -1.125    -1.454
  22       0.034    50.752   -50.787   -44.051    -1.125     1.454
  23      76.112   -25.821   -50.291     0.000    -4.417     0.000
  24      76.112   -25.821   -50.291     0.000    -4.417     0.000
  25     -30.061    33.702    -3.641    44.770    13.712   -12.003
  26     -30.061    33.702    -3.641   -44.770    13.712    12.003
  27      23.686    -4.539   -19.147    21.403    -9.065    -4.769
  28      23.686    -4.539   -19.147   -21.403    -9.065     4.769
  29      23.686    -4.539   -19.147    21.403    -9.065    -4.769
  30      23.686    -4.539   -19.147   -21.403    -9.065     4.769
```

For an error bar it is repeated in LAK, on a 4×4×3 mesh of k-points. Its settings, its last cycles and its gradients are:

```
ENCUT = 600
LASPH = True
EDIFF = 6e-06
ISMEAR = 0
SIGMA = 0.03
METAGGA = LAK
LEFG = True

       N       E                     dE             d eps       ncg     rms          rms(c)
DAV:   8    -0.130780031719E+03    0.76613E-04   -0.34336E-04  6184   0.107E-01    0.156E-02
DAV:   9    -0.130780016411E+03    0.15307E-04   -0.35761E-05  4192   0.346E-02    0.965E-03
DAV:  10    -0.130780014583E+03    0.18281E-05   -0.55924E-06  3088   0.137E-02
   1 F= -.13078001E+03 E0= -.13078001E+03  d E =-.947280E-14

Electric field gradients (V/A^2)
---------------------------------------------------------------------
 ion       V_xx      V_yy      V_zz      V_xy      V_xz      V_yz
---------------------------------------------------------------------
   1       2.247     5.992    -8.239     3.539    -0.351     0.133
   2       2.247     5.992    -8.239    -3.539    -0.351    -0.133
   3       2.247     5.992    -8.239     3.539    -0.351     0.133
   4       2.247     5.992    -8.239    -3.539    -0.351    -0.133
   5       8.436    -0.086    -8.350     0.000    -0.310     0.000
   6       8.436    -0.086    -8.350     0.000    -0.310    -0.000
   7     -20.397   -23.700    44.097    -2.134   -26.219    15.103
   8     -20.397   -23.700    44.097     2.134   -26.219   -15.103
   9     -20.397   -23.700    44.097    -2.134   -26.219    15.103
  10     -20.397   -23.700    44.097     2.134   -26.219   -15.103
  11     -18.452   -19.544    37.996    -2.755    28.776   -16.132
  12     -18.452   -19.544    37.996     2.755    28.776    16.132
  13     -18.452   -19.544    37.996    -2.755    28.776   -16.132
  14     -18.452   -19.544    37.996     2.755    28.776    16.132
  15     -20.911   -15.113    36.023     0.685     1.577    32.936
  16     -20.911   -15.113    36.023    -0.685     1.577   -32.936
  17     -20.911   -15.113    36.023     0.685     1.577    32.936
  18     -20.911   -15.113    36.023    -0.685     1.577   -32.936
  19       1.524    52.353   -53.877    44.122    -1.097    -1.527
  20       1.524    52.353   -53.877   -44.122    -1.097     1.527
  21       1.524    52.353   -53.877    44.122    -1.097    -1.527
  22       1.524    52.353   -53.877   -44.122    -1.097     1.527
  23      77.743   -24.365   -53.379    -0.000    -4.515     0.000
  24      77.743   -24.365   -53.379     0.000    -4.515     0.000
  25     -34.269    43.632    -9.364    53.820     9.373   -11.048
  26     -34.269    43.632    -9.364   -53.820     9.373    11.048
  27      30.332     0.364   -30.696    22.958    -6.764    -3.325
  28      30.332     0.364   -30.696   -22.958    -6.764     3.325
  29      30.332     0.364   -30.696    22.958    -6.764    -3.325
  30      30.332     0.364   -30.696   -22.958    -6.764     3.325
```

At O5, atom 23 of the table, the tensor's principal values are -25.82, -50.45 and 76.27 V/Å². As 1 V/Å² is 10²⁰ V/m², Vzz = 7.627×10²¹ V/m², and η = |-2.582 − (-5.045)|/7.627 = 0.32. Its coupling is C_Q = eQVzz/h = 0.02418 × (-25.6) × (7.627) = -4.721 MHz.

| Site | Atoms | Vzz (10²¹ V/m²) | η |
| --- | --- | --- | --- |
| B1 | 4 | -0.826 ± <0.001 | 0.93 ± 0.03 |
| B2 | 2 | -0.835 ± 0.009 | 0.99 ± 0.01 |
| O1 | 4 | +5.550 ± 0.071 | 0.11 ± 0.01 |
| O2 | 4 | +5.281 ± 0.076 | 0.19 ± 0.01 |
| O3 | 4 | +5.134 ± 0.085 | 0.19 ± 0.01 |
| O4 | 4 | +7.625 ± 0.164 | 0.33 ± 0.05 |
| O5 | 2 | +7.627 ± 0.163 | 0.32 ± 0.05 |
| Y1 | 2 | -5.883 ± 1.268 | 0.94 ± 0.12 |
| Y2 | 4 | +3.708 ± 0.645 | 0.13 ± 0.31 |

| Site | Nucleus | C_Q (MHz) | Lines with no applied or hyperfine field (MHz) |
| --- | --- | --- | --- |
| B1 | ¹¹B | -0.811 ± <0.001 | 0.461 |
| B2 | ¹¹B | -0.820 ± 0.009 | 0.472 |
| O1 | ¹⁷O | -3.44 ± 0.04 | 0.52, 1.03 |
| O2 | ¹⁷O | -3.27 ± 0.05 | 0.51, 0.97 |
| O3 | ¹⁷O | -3.18 ± 0.05 | 0.50, 0.95 |
| O4 | ¹⁷O | -4.72 ± 0.10 | 0.79, 1.39 |
| O5 | ¹⁷O | -4.72 ± 0.10 | 0.78, 1.39 |

## Pictures

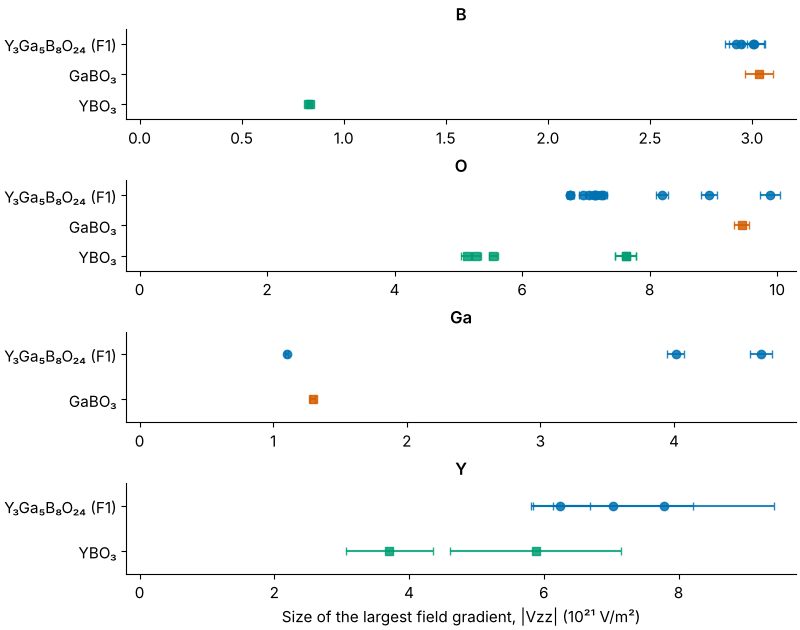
The size of the largest principal field gradient, |Vzz|, at each site of Y3Ga5B8O24 (F1), as circles, and of its competing phases, as squares, in VASP's r²SCAN. A bar is the change to LAK. Each element has its own scale.

## Wall times

Each is the whole time from the start to the converged result. Like runs can differ several times over from one machine to another.

```
VASP, r²SCAN, field gradients, Y3Ga5B8O24 (F1-1), 40 atoms, 600 eV, 5×3×3 k-points: 18.3 min on 16 virtual CPU cores (AMD EPYC)
VASP, LAK, field gradients, Y3Ga5B8O24 (F1-1), 40 atoms, 600 eV, 5×3×3 k-points: 9.7 min on 16 virtual CPU cores (AMD EPYC)
VASP, r²SCAN, field gradients, GaBO3, 10 atoms, 600 eV, 6×7×5 k-points: 1.9 min on 16 virtual CPU cores (AMD EPYC)
VASP, LAK, field gradients, GaBO3, 10 atoms, 600 eV, 6×7×5 k-points: 1.4 min on 16 virtual CPU cores (AMD EPYC)
VASP, r²SCAN, field gradients, YBO3, 30 atoms, 600 eV, 4×4×3 k-points: 2.7 min on 16 virtual CPU cores (AMD EPYC)
VASP, LAK, field gradients, YBO3, 30 atoms, 600 eV, 4×4×3 k-points: 6.8 min on 16 virtual CPU cores (AMD EPYC)
```

## Warnings and later runs

These are from the report's output for this calculation, and apply here too.

Warning: VASP freezes the atoms' inner shells, so their response is missing from its field gradients, and from their ±. In tests with a second program, our DFT code, freezing them usually left the gradients too small at Ga, and too large at B, often by more than such a ±. Any quadrupole coupling, splitting or resonance there would share that error.

Further known sources of error: the PAW files or their frozen cores.
